# Powder patterns and thermal motion: K8MnZn2Co2Cu2PtF24, polymorph S1179

DFT here is VASP in r²SCAN+rVV10.

The nominal charges in K8MnZn2Co2Cu2PtF24 are K +1, Mn +2, Zn +2, Co +2, Cu +2, Pt +2 and F -1.

The phonons here are calculated in the learned interatomic potential that was used for the structure search.

A powder pattern is how a laboratory would recognise the phase. The lines' places follow from the cell by Bragg's law, λ = 2d sin θ, and their strengths from the structure factor F = Σ f·exp(−2π² g·U·g)·exp(2πi g·r), summed over the atoms. Here g is the reciprocal vector of length 1/d, r an atom's place, U its tensor of mean square displacements, and f its scattering strength. For X-rays f starts at the atomic number and falls with sin θ/λ, and for neutrons it's a fixed length, which doesn't grow with the atomic number. Both come from standard tables for neutral, natural atoms. The wavelength is set to λ = 1.5406 Å (copper Kα₁) throughout.

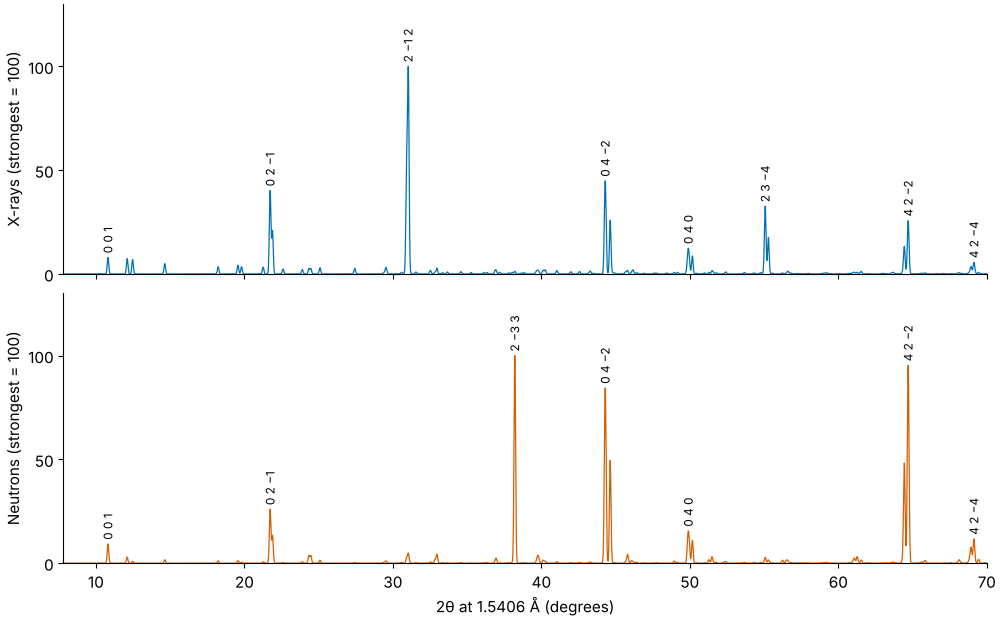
The calculated powder pattern of S1179, for X-rays (top) and neutrons (bottom). Lines are given a full width of 0.12°, and some strong peaks are labelled, in the conventional cell of S1179, by the reflection that adds the most at their top.

## Polymorph S1179

DFT's static cell, in P1, has a = 8.114, b = 9.118 and c = 9.142 Å, with α = 113.6°, β = 90.0° and γ = 116.4°. No thermal expansion could be calculated for it, so that cell is used, and a warm sample's lines would shift.

Its harmonic phonons in the learned potential aren't all real as interpolated, so no thermal factors are applied, and the lines at high angles are too strong.

### The strongest X-ray line, worked through

For 0 4 −2, d = 2.0418 Å, so 2θ = 44.33° and sin θ/λ = 0.2449 per Å. Each element's sum is over its atoms in the calculated cell of 40, and holds their phases.

| Element | f (electrons) | Sum, real part | Imaginary part |
| --- | --- | --- | --- |
| F | 5.94 | 23.769 | 0.009 |
| K | 12.41 | 7.961 | 0.025 |
| Mn | 17.54 | 1.000 | 0.026 |
| Co | 19.55 | 1.999 | −0.032 |
| Cu | 21.88 | 1.978 | 0.230 |
| Zn | 22.66 | 1.965 | −0.187 |
| Pt | 62.71 | 0.998 | −0.069 |

Adding f times each sum gives |F| = 446.9 electrons. The line's strength is |F|² times the number of equivalent reflections, 2, times the Lorentz and polarisation factor (1 + cos²2θ)/(sin²θ·cos θ) = 11.5. Neutrons have the same form without the factor 1 + cos²2θ.

### Lines

From 2θ = 3.1° to 70°, 197 distinct reflections reach 1% of the strongest for X-rays or for neutrons. These are the 150 strongest. Reflections that overlap are listed apart.

| h k l | d (Å) | 2θ (°) | Equivalents | X-ray F (electrons) | X-ray strength (strongest = 100) | Neutron F (fm) | Neutron strength (strongest = 100) |
| --- | --- | --- | --- | --- | --- | --- | --- |
| 0 0 1 | 8.1772 | 10.81 | 2 | 55.9 | 30.3 | 22.4 | 18.6 |
| 0 1 −1 | 7.3085 | 12.10 | 2 | 42.7 | 14.1 | 10.0 | 2.9 |
| 0 1 0 | 7.3052 | 12.11 | 2 | 42.8 | 14.2 | 10.1 | 3.0 |
| 1 0 0 | 7.0942 | 12.47 | 2 | 42.7 | 13.3 | 5.6 | 0.9 |
| 1 −1 0 | 7.0926 | 12.47 | 2 | 42.7 | 13.2 | 5.6 | 0.9 |
| 1 0 −1 | 6.0485 | 14.63 | 2 | 42.7 | 9.6 | 8.8 | 1.6 |
| 1 −1 1 | 6.0465 | 14.64 | 2 | 42.5 | 9.5 | 9.2 | 1.7 |
| −1 1 1 | 4.8613 | 18.23 | 2 | 44.4 | 6.6 | 9.1 | 1.1 |
| 1 0 1 | 4.8613 | 18.23 | 2 | 44.2 | 6.6 | 9.2 | 1.1 |
| 0 1 −2 | 4.5354 | 19.56 | 2 | 53.0 | 8.1 | 10.3 | 1.2 |
| 0 1 1 | 4.5330 | 19.57 | 2 | 52.9 | 8.1 | 10.2 | 1.2 |
| 1 1 −1 | 4.4797 | 19.80 | 2 | 48.2 | 6.6 | 5.7 | 0.4 |
| 1 −2 1 | 4.4781 | 19.81 | 2 | 48.4 | 6.6 | 6.2 | 0.4 |
| 1 1 0 | 4.1762 | 21.26 | 2 | 50.6 | 6.2 | 8.3 | 0.7 |
| 1 −2 0 | 4.1752 | 21.26 | 2 | 50.8 | 6.3 | 8.3 | 0.7 |
| 0 0 2 | 4.0886 | 21.72 | 2 | 184.2 | 79.2 | 53.8 | 27.1 |
| 0 2 −1 | 4.0837 | 21.75 | 2 | 184.3 | 79.1 | 53.6 | 26.8 |
| 2 −1 0 | 4.0569 | 21.89 | 2 | 184.6 | 78.2 | 53.7 | 26.6 |
| 1 0 −2 | 3.9311 | 22.60 | 2 | 45.7 | 4.5 | 5.4 | 0.3 |
| 1 −1 2 | 3.9303 | 22.61 | 2 | 45.9 | 4.5 | 6.0 | 0.3 |
| 1 1 −2 | 3.7208 | 23.90 | 2 | 46.1 | 4.1 | 9.2 | 0.7 |
| 1 −2 2 | 3.7196 | 23.90 | 2 | 46.0 | 4.0 | 9.9 | 0.8 |
| 0 2 −2 | 3.6543 | 24.34 | 2 | 50.1 | 4.6 | 21.1 | 3.4 |
| 0 2 0 | 3.6526 | 24.35 | 2 | 53.3 | 5.2 | 22.7 | 3.9 |
| −2 1 1 | 3.6345 | 24.47 | 2 | 51.7 | 4.9 | 21.9 | 3.6 |
| 2 −1 1 | 3.6340 | 24.48 | 2 | 51.8 | 4.9 | 21.9 | 3.6 |
| 2 0 −1 | 3.5477 | 25.08 | 2 | 41.4 | 3.0 | 11.0 | 0.9 |
| 2 0 0 | 3.5471 | 25.08 | 2 | 40.9 | 2.9 | 9.5 | 0.6 |
| 2 −2 1 | 3.5465 | 25.09 | 2 | 41.1 | 2.9 | 9.4 | 0.6 |
| 2 −2 0 | 3.5463 | 25.09 | 2 | 40.6 | 2.8 | 9.5 | 0.6 |
| −1 1 2 | 3.2502 | 27.42 | 2 | 39.4 | 2.2 | 5.7 | 0.2 |
| 1 0 2 | 3.2501 | 27.42 | 2 | 39.9 | 2.3 | 5.8 | 0.2 |
| 1 1 1 | 3.2486 | 27.43 | 2 | 45.1 | 2.9 | 4.7 | 0.1 |
| −1 2 1 | 3.2483 | 27.44 | 2 | 45.6 | 3.0 | 4.8 | 0.1 |
| 2 0 −2 | 3.0242 | 29.51 | 2 | 45.1 | 2.5 | 9.9 | 0.5 |
| 2 −2 2 | 3.0232 | 29.52 | 2 | 44.9 | 2.5 | 9.1 | 0.4 |
| 2 0 1 | 3.0232 | 29.52 | 2 | 45.6 | 2.5 | 9.8 | 0.5 |
| −2 2 1 | 3.0229 | 29.53 | 2 | 46.0 | 2.6 | 10.5 | 0.6 |
| 1 2 −1 | 3.0178 | 29.58 | 2 | 37.6 | 1.7 | 5.5 | 0.2 |
| 1 −3 1 | 3.0171 | 29.58 | 2 | 38.5 | 1.8 | 5.7 | 0.2 |
| 1 2 −2 | 2.9206 | 30.58 | 2 | 37.2 | 1.6 | 8.3 | 0.3 |
| 1 −3 2 | 2.9198 | 30.59 | 2 | 36.2 | 1.5 | 9.1 | 0.4 |
| 0 2 −3 | 2.8901 | 30.92 | 2 | 290.7 | 93.5 | 22.3 | 2.4 |
| 0 2 1 | 2.8885 | 30.93 | 2 | 290.6 | 93.4 | 22.3 | 2.4 |
| −2 1 2 | 2.8800 | 31.03 | 2 | 291.5 | 93.3 | 23.0 | 2.5 |
| 2 −1 2 | 2.8796 | 31.03 | 2 | 291.4 | 93.2 | 22.9 | 2.5 |
| 2 1 −1 | 2.8786 | 31.04 | 2 | 290.6 | 92.6 | 22.0 | 2.3 |
| 2 −3 1 | 2.8776 | 31.05 | 2 | 290.4 | 92.4 | 21.9 | 2.3 |
| 1 1 −3 | 2.8336 | 31.55 | 2 | 40.7 | 1.8 | 7.9 | 0.3 |
| 1 −2 3 | 2.8330 | 31.56 | 2 | 40.7 | 1.8 | 7.5 | 0.3 |
| 1 0 −3 | 2.7525 | 32.50 | 2 | 43.3 | 1.9 | 7.2 | 0.2 |
| 1 −1 3 | 2.7521 | 32.51 | 2 | 45.8 | 2.1 | 6.6 | 0.2 |
| 1 2 0 | 2.7495 | 32.54 | 2 | 41.4 | 1.7 | 10.2 | 0.5 |
| 1 −3 0 | 2.7490 | 32.55 | 2 | 39.9 | 1.6 | 10.8 | 0.5 |
| 0 0 3 | 2.7257 | 32.83 | 2 | 58.1 | 3.3 | 28.8 | 3.5 |
| 2 1 −2 | 2.7157 | 32.96 | 2 | 52.4 | 2.7 | 22.2 | 2.1 |
| 2 1 0 | 2.7149 | 32.97 | 2 | 51.9 | 2.6 | 22.9 | 2.2 |
| 2 −3 2 | 2.7146 | 32.97 | 2 | 52.2 | 2.6 | 22.1 | 2.1 |
| 2 −3 0 | 2.7142 | 32.98 | 2 | 52.2 | 2.6 | 23.0 | 2.2 |
| 3 −1 0 | 2.6596 | 33.67 | 2 | 45.2 | 1.9 | 7.4 | 0.2 |
| 3 −2 0 | 2.6593 | 33.68 | 2 | 44.7 | 1.8 | 7.1 | 0.2 |
| −3 1 1 | 2.5921 | 34.58 | 2 | 49.4 | 2.1 | 9.0 | 0.3 |
| 3 −2 1 | 2.5916 | 34.58 | 2 | 48.0 | 2.0 | 9.3 | 0.3 |
| −3 2 1 | 2.4706 | 36.33 | 2 | 43.4 | 1.5 | 9.7 | 0.3 |
| 0 3 −3 | 2.4362 | 36.87 | 2 | 52.3 | 2.1 | 11.5 | 0.5 |
| 0 3 0 | 2.4351 | 36.88 | 2 | 53.5 | 2.2 | 11.7 | 0.5 |
| 2 0 −3 | 2.4316 | 36.94 | 2 | 44.5 | 1.5 | 18.3 | 1.2 |
| 2 −2 3 | 2.4309 | 36.95 | 2 | 44.6 | 1.5 | 18.4 | 1.2 |
| −2 2 2 | 2.4306 | 36.95 | 2 | 44.3 | 1.5 | 17.6 | 1.1 |
| 2 0 2 | 2.4306 | 36.95 | 2 | 44.3 | 1.5 | 17.9 | 1.1 |
| 3 0 −1 | 2.4161 | 37.18 | 2 | 46.0 | 1.6 | 7.7 | 0.2 |
| 3 −3 1 | 2.4153 | 37.20 | 2 | 45.3 | 1.5 | 7.5 | 0.2 |
| 3 0 0 | 2.3647 | 38.02 | 2 | 46.1 | 1.5 | 10.2 | 0.3 |
| 3 −3 0 | 2.3642 | 38.03 | 2 | 49.4 | 1.7 | 9.6 | 0.3 |
| 2 1 −3 | 2.3543 | 38.20 | 2 | 42.8 | 1.3 | 125.9 | 51.2 |
| 2 −3 3 | 2.3535 | 38.21 | 2 | 42.6 | 1.3 | 125.9 | 51.1 |
| 2 1 1 | 2.3532 | 38.21 | 2 | 42.9 | 1.3 | 126.0 | 51.3 |
| −2 3 1 | 2.3529 | 38.22 | 2 | 42.7 | 1.3 | 125.9 | 51.1 |
| 3 0 −2 | 2.2721 | 39.63 | 2 | 51.9 | 1.7 | 9.7 | 0.3 |
| 3 −3 2 | 2.2713 | 39.65 | 2 | 50.9 | 1.7 | 9.8 | 0.3 |
| 0 2 −4 | 2.2677 | 39.72 | 2 | 63.5 | 2.6 | 31.2 | 2.9 |
| 0 2 2 | 2.2665 | 39.74 | 2 | 60.5 | 2.3 | 30.0 | 2.7 |
| −2 1 3 | 2.2627 | 39.81 | 2 | 60.8 | 2.4 | 29.3 | 2.6 |
| 2 −1 3 | 2.2623 | 39.81 | 2 | 60.6 | 2.3 | 29.3 | 2.6 |
| 0 1 −4 | 2.2466 | 40.10 | 2 | 74.1 | 3.4 | 22.0 | 1.4 |
| 0 1 3 | 2.2459 | 40.12 | 2 | 75.0 | 3.5 | 22.3 | 1.5 |
| 1 3 −2 | 2.2377 | 40.27 | 2 | 52.1 | 1.7 | 9.5 | 0.3 |
| 1 −4 2 | 2.2372 | 40.28 | 2 | 53.1 | 1.7 | 10.1 | 0.3 |
| 1 −2 4 | 2.1988 | 41.01 | 2 | 49.3 | 1.5 | 9.4 | 0.2 |
| 1 3 −1 | 2.1966 | 41.06 | 2 | 59.7 | 2.1 | 13.8 | 0.5 |
| 1 −4 1 | 2.1962 | 41.07 | 2 | 58.5 | 2.0 | 13.7 | 0.5 |
| 1 3 −3 | 2.1220 | 42.57 | 2 | 53.5 | 1.6 | 9.9 | 0.3 |
| 1 −4 3 | 2.1216 | 42.58 | 2 | 52.6 | 1.5 | 10.3 | 0.3 |
| 0 0 4 | 2.0443 | 44.27 | 2 | 443.7 | 98.8 | 198.4 | 97.8 |
| 0 4 −2 | 2.0418 | 44.33 | 2 | 446.9 | 100.0 | 200.9 | 100.0 |
| 4 −2 0 | 2.0285 | 44.64 | 2 | 447.6 | 98.8 | 201.9 | 99.8 |
| 2 1 −4 | 1.9797 | 45.80 | 2 | 52.3 | 1.3 | 27.8 | 1.8 |
| 2 −3 4 | 1.9792 | 45.81 | 2 | 52.3 | 1.3 | 27.9 | 1.8 |
| 2 1 2 | 1.9787 | 45.82 | 2 | 52.4 | 1.3 | 27.3 | 1.7 |
| −2 3 2 | 1.9786 | 45.82 | 2 | 52.3 | 1.3 | 27.4 | 1.8 |
| 2 0 −4 | 1.9656 | 46.15 | 2 | 55.7 | 1.4 | 9.8 | 0.2 |
| −2 2 3 | 1.9649 | 46.16 | 2 | 55.9 | 1.4 | 10.0 | 0.2 |
| 2 0 3 | 1.9649 | 46.16 | 2 | 55.8 | 1.4 | 11.6 | 0.3 |
| 0 2 −5 | 1.8284 | 49.83 | 2 | 143.9 | 7.9 | 49.5 | 5.0 |
| 0 2 3 | 1.8276 | 49.86 | 2 | 144.0 | 8.0 | 49.8 | 5.0 |
| 0 4 −4 | 1.8271 | 49.87 | 2 | 148.8 | 8.5 | 53.4 | 5.8 |
| 0 4 0 | 1.8263 | 49.89 | 2 | 147.8 | 8.4 | 52.7 | 5.6 |
| −2 1 4 | 1.8257 | 49.91 | 2 | 146.5 | 8.2 | 52.3 | 5.5 |
| 2 −1 4 | 1.8255 | 49.92 | 2 | 146.3 | 8.2 | 52.0 | 5.5 |
| 2 3 −2 | 1.8241 | 49.96 | 2 | 147.8 | 8.3 | 52.2 | 5.5 |
| 2 −5 2 | 1.8236 | 49.97 | 2 | 148.0 | 8.4 | 52.2 | 5.5 |
| −4 2 2 | 1.8172 | 50.16 | 2 | 148.7 | 8.4 | 53.1 | 5.7 |
| 4 −2 2 | 1.8170 | 50.17 | 2 | 149.0 | 8.4 | 53.3 | 5.7 |
| 4 0 −1 | 1.8170 | 50.17 | 2 | 148.9 | 8.4 | 53.0 | 5.6 |
| 4 −4 1 | 1.8164 | 50.18 | 2 | 148.9 | 8.4 | 52.8 | 5.6 |
| 0 3 −5 | 1.7735 | 51.49 | 2 | 64.3 | 1.5 | 19.7 | 0.7 |
| 0 3 2 | 1.7725 | 51.52 | 2 | 65.2 | 1.5 | 20.5 | 0.8 |
| 2 1 −5 | 1.6672 | 55.04 | 2 | 235.0 | 16.9 | 20.7 | 0.7 |
| 2 −3 5 | 1.6668 | 55.05 | 2 | 234.8 | 16.9 | 20.3 | 0.7 |
| 2 1 3 | 1.6664 | 55.07 | 2 | 235.0 | 16.9 | 20.8 | 0.7 |
| −2 3 3 | 1.6663 | 55.07 | 2 | 235.0 | 16.9 | 21.0 | 0.8 |
| 2 3 −4 | 1.6662 | 55.07 | 2 | 237.2 | 17.2 | 22.4 | 0.9 |
| 2 −5 4 | 1.6657 | 55.09 | 2 | 237.1 | 17.2 | 22.4 | 0.9 |
| 2 3 0 | 1.6655 | 55.10 | 2 | 236.3 | 17.1 | 21.4 | 0.8 |
| 2 −5 0 | 1.6652 | 55.11 | 2 | 236.3 | 17.1 | 21.7 | 0.8 |
| 4 0 −3 | 1.6606 | 55.27 | 2 | 236.8 | 17.0 | 21.5 | 0.8 |
| 4 0 1 | 1.6601 | 55.29 | 2 | 237.1 | 17.0 | 21.7 | 0.8 |
| 4 −4 3 | 1.6600 | 55.29 | 2 | 236.9 | 17.0 | 21.7 | 0.8 |
| −4 4 1 | 1.6599 | 55.30 | 2 | 236.6 | 17.0 | 21.4 | 0.8 |
| 0 4 −6 | 1.4451 | 64.42 | 2 | 355.3 | 27.2 | 196.9 | 52.7 |
| 0 4 2 | 1.4443 | 64.46 | 2 | 354.6 | 27.0 | 196.3 | 52.3 |
| −4 2 4 | 1.4400 | 64.68 | 2 | 355.8 | 27.0 | 197.5 | 52.7 |
| 4 −2 4 | 1.4398 | 64.69 | 2 | 356.0 | 27.1 | 197.7 | 52.8 |
| 4 2 −2 | 1.4393 | 64.71 | 2 | 358.7 | 27.4 | 200.2 | 54.1 |
| 4 −6 2 | 1.4388 | 64.74 | 2 | 358.1 | 27.3 | 199.8 | 53.9 |
| 0 0 6 | 1.3629 | 68.83 | 2 | 125.3 | 2.9 | 55.8 | 3.9 |
| 2 3 −6 | 1.3615 | 68.91 | 2 | 123.7 | 2.9 | 51.2 | 3.3 |
| 0 6 −3 | 1.3612 | 68.93 | 2 | 126.5 | 3.0 | 53.9 | 3.6 |
| 2 −5 6 | 1.3611 | 68.93 | 2 | 123.7 | 2.9 | 51.0 | 3.2 |
| 2 3 2 | 1.3607 | 68.96 | 2 | 122.4 | 2.8 | 50.1 | 3.1 |
| −2 5 2 | 1.3605 | 68.97 | 2 | 122.7 | 2.8 | 50.4 | 3.1 |
| 4 0 −5 | 1.3583 | 69.10 | 2 | 122.0 | 2.8 | 48.7 | 2.9 |
| 4 −4 5 | 1.3579 | 69.12 | 2 | 122.4 | 2.8 | 48.9 | 3.0 |
| 4 2 −4 | 1.3579 | 69.12 | 2 | 125.7 | 2.9 | 52.6 | 3.4 |
| 4 0 3 | 1.3578 | 69.13 | 2 | 122.4 | 2.8 | 49.4 | 3.0 |
| −4 4 3 | 1.3578 | 69.13 | 2 | 122.1 | 2.8 | 48.9 | 2.9 |
| 4 2 0 | 1.3574 | 69.15 | 2 | 125.1 | 2.9 | 52.0 | 3.3 |
| 4 −6 4 | 1.3573 | 69.15 | 2 | 126.3 | 3.0 | 53.1 | 3.5 |
| 4 −6 0 | 1.3571 | 69.17 | 2 | 125.4 | 2.9 | 52.2 | 3.4 |
| 6 −3 0 | 1.3523 | 69.45 | 2 | 128.4 | 3.0 | 55.1 | 3.7 |

## Limits

Texture, absorption, anomalous scattering and diffuse scattering are left out. No thermal factors or expansion could be calculated for S1179, since too many of its interpolated phonons in the learned potential are imaginary. The neutron pattern is the nuclei's alone, with no magnetic lines. Fluorescence from Co and Mn would raise the background at this wavelength (copper Kα₁).


DFT did not finish relaxing S1179, so its peaks' angles, and their shifts in the learned potential's cell, are for a cell that
  isn't at DFT's minimum.